# Compression and biaxial strain: V3Sn5ClO12, polymorph F1

The nominal charges in V3Sn5ClO12 are V +5, Sn +2, Cl -1 and O -2.

## Compression and biaxial strain of V3Sn5ClO12, polymorph F1

The elastic constants hold for small strains. These calculations go further, to see how the crystal stiffens under pressure, which of its bonds give way, and what it would cost to hold it to a substrate.

This polymorph has several orderings, and the values are for one of them: F1-1, 63 atoms in Cm, standing for 93% of the weight at 300 K.

### The set-up

The settings and the unstrained structure are those of the elastic constants: VASP with plane waves up to 600 eV and r²SCAN+rVV10 with a Hubbard U of 2.7 eV on V's d shell (fitted to HSE06's moment), in a cell of 63 atoms with a 4×4×3 k-mesh. In this calculation the cell at rest has no gap, so every cell's levels are filled by linear tetrahedra, whether or not its distortion opens one. There is no spin–orbit coupling. The spins are in the lowest collinear order that fits this cell. A larger cell may hold a lower one. Normal stresses first have the finite basis's offset taken off, which the strained cells put at 0.575 GPa, with tension positive, times the unstrained volume over the cell's own. The unstrained cell keeps a stress of 0.000 -0.004 -0.011 0.000 0.001 0.000 GPa, with tension positive and in the order xx, yy, zz, yz, xz, xy. All pressures, stresses and energies here are counted from the unstrained cell's. A relaxation starts from a guess in the open learned potential PET-OMat, as far as that stays near the start, and DFT takes it to forces under 10 meV/Å, or 20 after eight points. One that doesn't get there may end by repeating its best geometry. For each point the listings have VASP's last cycle, its energy in eV and its stress, and then the largest force. The stress is in kbar, in the order xx, yy, zz, xy, yz, zx, and is positive in compression, so a tenth of the mean of the first three is a pressure in GPa. The unstrained cell's last point was:

```
DAV:  14    -0.845674726055E+03   -0.16175E-06   -0.18490E-06 14595   0.117E-02
   1 F= -.84567473E+03 E0= -.84567473E+03  d E =0.000000E+00  mag=    15.9817
  in kB      -5.74970    -5.71192    -5.63745     0.00000    -0.00000    -0.01187
```

### Under pressure

At each pressure the cell and the atoms relax to the least enthalpy, E + PV. The cell keeps its atoms and whatever symmetry it has, so a transition that needs a larger or less symmetric one would not show. Space groups are those found within 0.01 Å.

At a target of 1.50 GPa the points were:

```
point 1
DAV:  45    -0.845625548198E+03   -0.21432E-05   -0.25118E-05 21345   0.230E-02
   1 F= -.84562555E+03 E0= -.84562555E+03  d E =0.000000E+00  mag=    15.9793
  in kB       8.67618     8.45834     8.30729    -0.00000     0.00000    -0.08881
  largest force 35.0 meV/Å
point 2
DAV:  11    -0.845625150432E+03   -0.26269E-05   -0.54195E-06 21450   0.254E-02
   1 F= -.84562515E+03 E0= -.84562515E+03  d E =0.000000E+00  mag=    15.9785
  in kB       9.11307     9.11335     9.16021    -0.00000     0.00000     0.01506
  largest force 19.2 meV/Å
point 3
DAV:   9    -0.845623365880E+03   -0.28438E-05   -0.11480E-05 26850   0.347E-02
   1 F= -.84562337E+03 E0= -.84562337E+03  d E =0.000000E+00  mag=    15.9784
  in kB       9.25616     9.25224     9.38430    -0.00000     0.00000    -0.02026
  largest force 13.4 meV/Å
point 4
DAV:   8    -0.845623920312E+03   -0.68941E-06   -0.18840E-05 29910   0.353E-02
   1 F= -.84562392E+03 E0= -.84562392E+03  d E =0.000000E+00  mag=    15.9786
  in kB       9.19790     9.26204     9.32954    -0.00000     0.00000    -0.02227
  largest force 10.8 meV/Å
point 5
DAV:   9    -0.845623329487E+03   -0.12527E-05   -0.10544E-05 27345   0.288E-02
   1 F= -.84562333E+03 E0= -.84562333E+03  d E =0.000000E+00  mag=    15.9786
  in kB       9.15379     9.27761     9.32772    -0.00000     0.00000    -0.00481
  largest force 15.9 meV/Å
point 6
DAV:   8    -0.845623933842E+03    0.87435E-07   -0.14810E-05 28740   0.316E-02
   1 F= -.84562393E+03 E0= -.84562393E+03  d E =0.000000E+00  mag=    15.9784
  in kB       9.17586     9.19718     9.30977    -0.00000     0.00000    -0.03261
  largest force 7.4 meV/Å
```

The last point's cell, positions and forces are:

```
  volume of cell :      816.97
      direct lattice vectors                 reciprocal lattice vectors
     7.114986590  4.671023813  0.039267089     0.070127448  0.107042914  0.026590913
     7.114986590 -4.671023813  0.039267089     0.070127448 -0.107042914  0.026590913
     4.650772505 -0.000000000-12.265348013     0.000449021  0.000000000 -0.081360244

 POSITION                                       TOTAL-FORCE (eV/Angst)
 -----------------------------------------------------------------------------------
     10.84825     -1.56668     -9.47218         0.000754      0.000530      0.000957
      9.92915     -1.57576     -2.51707        -0.000749      0.000155      0.000466
     12.30076     -1.51994     -4.19096        -0.001733      0.000238      0.000840
     11.78398     -1.50863     -7.02336         0.003517     -0.000193     -0.000235
     10.38061     -0.00483     -0.34042        -0.001045      0.000000     -0.000102
     10.29155     -0.00483    -11.88006        -0.000711      0.000000     -0.000121
      7.97243     -1.56654     -0.80636        -0.001055      0.000099      0.000245
      7.62804     -0.00483     -3.22879        -0.002061      0.000000      0.000092
     12.68939     -3.17085    -10.74847         0.000581     -0.000193      0.000337
      7.00568      1.59792     -5.64630        -0.000267      0.000469      0.000403
      6.38702      1.55108     -8.22779         0.001925     -0.000113     -0.000297
     12.47821     -0.00483     -2.04926        -0.000189      0.000000      0.001286
      3.80452     -0.00483     -9.54041         0.000007      0.000000      0.000544
      2.79453     -0.00483     -2.44219        -0.001269      0.000000      0.000477
      5.18439     -0.00483     -4.26660        -0.001481      0.000000      0.000157
      4.60016     -0.00483     -6.96410         0.002218     -0.000000     -0.000329
      3.26046      1.56936     -0.32762        -0.001258      0.000138     -0.000340
     10.34861     -3.20983    -11.85597        -0.000847      0.000275      0.000345
      0.76366     -0.00483     -0.72289        -0.001718      0.000000     -0.000123
      7.54511     -3.21297     -3.15458        -0.001336     -0.000084     -0.000238
     12.68939      3.16120    -10.74847         0.000581      0.000193      0.000337
      7.00568     -1.60757     -5.64630        -0.000267     -0.000469      0.000403
      6.38702     -1.56073     -8.22779         0.001925      0.000113     -0.000297
      5.34676      1.51097     -1.94743        -0.000563     -0.000043      0.000404
     10.84825      1.55703     -9.47218         0.000754     -0.000530      0.000957
      9.92915      1.56611     -2.51707        -0.000749     -0.000155      0.000466
     12.30076      1.51029     -4.19096        -0.001733     -0.000238      0.000840
     11.78398      1.49898     -7.02336         0.003517      0.000193     -0.000235
      3.26046     -1.57901     -0.32762        -0.001258     -0.000138     -0.000340
     10.34861      3.20018    -11.85597        -0.000847     -0.000275      0.000345
      7.97243      1.55689     -0.80636        -0.001055     -0.000099      0.000245
      7.54511      3.20332     -3.15458        -0.001336      0.000084     -0.000238
     12.64365     -0.00483    -10.54374         0.000999     -0.000000      0.000347
     14.02839     -0.00483     -5.48810         0.000708     -0.000000      0.000652
     13.61991     -0.00483     -8.11899         0.003157     -0.000000     -0.000560
      5.34676     -1.52062     -1.94743        -0.000563      0.000043      0.000404
      9.07046     -0.00483     -7.53736         0.000361     -0.000000      0.000422
      9.01302     -3.12597     -7.43462         0.000987      0.000903      0.001548
      9.01302      3.11632     -7.43462         0.000987     -0.000903      0.001548
     13.51074     -0.00483     -3.76439        -0.003034      0.000000     -0.001287
      8.82448     -0.00483     -1.67561        -0.002929      0.000000      0.000304
     11.62667     -0.00483     -8.46195         0.005465     -0.000000      0.000284
      4.35141     -0.00483     -1.11902        -0.001651      0.000000      0.000602
     13.71284      1.53035     -6.79605         0.006186     -0.001239     -0.003856
      8.80794     -3.11892     -1.63736        -0.003903     -0.000555      0.000046
      4.51068     -0.00483    -11.49334        -0.001759      0.000000      0.000148
     13.71284     -1.54000     -6.79605         0.006186      0.001239     -0.003856
      8.80794      3.10927     -1.63736        -0.003903      0.000555      0.000046
     11.52241     -1.56207     -1.13765        -0.000599      0.000045      0.000390
      7.59908      1.53708    -10.31372        -0.000493     -0.000662     -0.000983
      6.72572     -0.00483     -6.86223         0.002282     -0.000000      0.000513
     11.51829     -1.58724    -11.40363        -0.000629     -0.000309     -0.000175
     10.29915     -1.54450     -4.67193        -0.000961     -0.000292      0.000514
      7.59908     -1.54673    -10.31372        -0.000493      0.000662     -0.000983
      6.38963      1.58225     -3.68212        -0.001517     -0.000095      0.000148
      3.13069     -0.00483     -4.61416        -0.001347      0.000000      0.001055
     11.39238     -3.10171     -8.29439         0.003346      0.000141     -0.000718
     11.52241      1.55242     -1.13765        -0.000599     -0.000045      0.000390
     14.73565     -0.00483    -10.07261         0.001231     -0.000000     -0.003964
      6.38963     -1.59190     -3.68212        -0.001517      0.000095      0.000148
     11.51829      1.57759    -11.40363        -0.000629      0.000309     -0.000175
     10.29915      1.53485     -4.67193        -0.000961      0.000292      0.000514
     11.39238      3.09206     -8.29439         0.003346     -0.000141     -0.000718
 -----------------------------------------------------------------------------------
    total drift:                                0.004182      0.000855     -0.012672
```

At a target of 4.00 GPa the points were:

```
point 1
DAV:  47    -0.845343502779E+03   -0.28371E-05   -0.13180E-05 24135   0.202E-02
   1 F= -.84534350E+03 E0= -.84534350E+03  d E =0.000000E+00  mag=    15.9759
  in kB      33.10838    32.17749    31.60902    -0.00000     0.00000    -0.12029
  largest force 98.7 meV/Å
point 2
DAV:  19    -0.845352307350E+03   -0.27251E-05   -0.14556E-05 27795   0.258E-02
   1 F= -.84535231E+03 E0= -.84535231E+03  d E =0.000000E+00  mag=    15.9736
  in kB      34.07662    33.84978    33.84330    -0.00000     0.00000     0.01403
  largest force 34.9 meV/Å
point 3
DAV:  11    -0.845342124022E+03   -0.27000E-05   -0.90933E-06 26175   0.287E-02
   1 F= -.84534212E+03 E0= -.84534212E+03  d E =0.000000E+00  mag=    15.9736
  in kB      34.01822    34.06334    34.25836    -0.00000     0.00000    -0.03846
  largest force 11.1 meV/Å
point 4
DAV:   8    -0.845342160943E+03   -0.29415E-05   -0.25647E-05 31830   0.416E-02
   1 F= -.84534216E+03 E0= -.84534216E+03  d E =0.000000E+00  mag=    15.9737
  in kB      34.13054    34.23700    34.23249    -0.00000     0.00000    -0.00657
  largest force 16.2 meV/Å
point 5
DAV:   8    -0.845343366100E+03    0.18004E-06   -0.14579E-05 28740   0.314E-02
   1 F= -.84534337E+03 E0= -.84534337E+03  d E =0.000000E+00  mag=    15.9737
  in kB      34.09394    34.12881    34.14071    -0.00000     0.00000     0.03305
  largest force 14.8 meV/Å
point 6
DAV:  10    -0.845342935877E+03   -0.15815E-05   -0.48736E-06 21840   0.194E-02
   1 F= -.84534294E+03 E0= -.84534294E+03  d E =0.000000E+00  mag=    15.9736
  in kB      34.08375    34.10284    34.19567    -0.00000     0.00000    -0.02302
  largest force 7.3 meV/Å
```

The last point's cell, positions and forces are:

```
  volume of cell :      800.52
      direct lattice vectors                 reciprocal lattice vectors
     7.051465587  4.648909648  0.054087129     0.070703093  0.107552101  0.026615807
     7.051465587 -4.648909648  0.054087129     0.070703093 -0.107552101  0.026615807
     4.583113584 -0.000000000-12.174731692     0.000628207  0.000000000 -0.081900848

 POSITION                                       TOTAL-FORCE (eV/Angst)
 -----------------------------------------------------------------------------------
     10.69895     -1.55535     -9.38151         0.001793      0.000531      0.003211
      9.84590     -1.56835     -2.48987        -0.001107     -0.000015      0.001233
     12.18882     -1.51312     -4.15664        -0.004612     -0.000501      0.003656
     11.63637     -1.50593     -6.92884         0.005295     -0.000682     -0.000263
     10.27914     -0.00480     -0.29914        -0.001621      0.000000      0.000008
     10.15584     -0.00480    -11.76340        -0.000707      0.000000      0.001371
      7.89296     -1.56065     -0.79077        -0.001987      0.000761      0.000126
      7.57479     -0.00480     -3.21029        -0.001875     -0.000000     -0.002246
     12.55142     -3.15453    -10.62797         0.001776     -0.000977     -0.001204
      6.96835      1.59123     -5.59491        -0.001556      0.001948     -0.002621
      6.31078      1.54632     -8.15460         0.002539     -0.002310     -0.002251
     12.37734     -0.00480     -2.00792         0.001227      0.000000      0.002792
      3.71592     -0.00480     -9.46626        -0.000011      0.000000      0.003090
      2.77670     -0.00480     -2.43235        -0.001540      0.000000      0.001005
      5.13560     -0.00480     -4.24676        -0.002898      0.000000      0.000455
      4.52750     -0.00480     -6.89713         0.002360     -0.000000     -0.000610
      3.22466      1.56034     -0.30886        -0.002085      0.000215     -0.000219
     10.21452     -3.19586    -11.73953        -0.001723      0.000266      0.002279
      0.75362     -0.00480     -0.71617        -0.005371      0.000000     -0.002897
      7.49040     -3.19949     -3.13172        -0.000657      0.000271     -0.002819
     12.55142      3.14493    -10.62797         0.001776      0.000977     -0.001204
      6.96835     -1.60083     -5.59491        -0.001556     -0.001948     -0.002621
      6.31078     -1.55592     -8.15460         0.002539      0.002310     -0.002251
      5.31271      1.50143     -1.91677         0.000867      0.000307      0.001377
     10.69895      1.54575     -9.38151         0.001793     -0.000531      0.003211
      9.84590      1.55875     -2.48987        -0.001107      0.000015      0.001233
     12.18882      1.50352     -4.15664        -0.004612      0.000501      0.003656
     11.63637      1.49633     -6.92884         0.005295      0.000682     -0.000263
      3.22466     -1.56994     -0.30886        -0.002085     -0.000215     -0.000219
     10.21452      3.18625    -11.73953        -0.001723     -0.000266      0.002279
      7.89296      1.55104     -0.79077        -0.001987     -0.000761      0.000126
      7.49040      3.18988     -3.13172        -0.000657     -0.000271     -0.002819
     12.51017     -0.00480    -10.44372         0.002471     -0.000000      0.002057
     13.92386     -0.00480     -5.42829        -0.002513      0.000000      0.000888
     13.46571     -0.00480     -8.03399         0.007248     -0.000000      0.001065
      5.31271     -1.51103     -1.91677         0.000867     -0.000307      0.001377
      8.98150     -0.00480     -7.47844         0.000102     -0.000000     -0.000178
      8.90281     -3.11332     -7.36996         0.002351      0.000809      0.002138
      8.90281      3.10372     -7.36996         0.002351     -0.000809      0.002138
     13.39223     -0.00480     -3.71190         0.000914     -0.000000     -0.000746
      8.74654     -0.00480     -1.65363        -0.001741      0.000000      0.000059
     11.48005     -0.00480     -8.36928         0.003927     -0.000000     -0.000397
      4.30970     -0.00480     -1.10108         0.000776     -0.000000     -0.000153
     13.57014      1.51921     -6.71151        -0.000738      0.001968     -0.005009
      8.73205     -3.10684     -1.61315        -0.001283      0.000801     -0.000850
      4.43992     -0.00480    -11.39544         0.003215     -0.000000     -0.001083
     13.57014     -1.52882     -6.71151        -0.000738     -0.001968     -0.005009
      8.73205      3.09724     -1.61315        -0.001283     -0.000801     -0.000850
     11.41693     -1.55614     -1.10521        -0.000829      0.000016     -0.000486
      7.53101      1.53040    -10.21563        -0.000659     -0.000992     -0.001312
      6.64602     -0.00480     -6.79182         0.003260     -0.000000     -0.002910
     11.38723     -1.57876    -11.29856        -0.000070     -0.000295     -0.000900
     10.19181     -1.53666     -4.65895        -0.003642     -0.000800      0.002878
      7.53101     -1.54000    -10.21563        -0.000659      0.000992     -0.001312
      6.33585      1.57475     -3.64932        -0.002171     -0.000357      0.001220
      3.08220     -0.00480     -4.61099        -0.000098      0.000000      0.002072
     11.26425     -3.08521     -8.21908         0.004245     -0.000034      0.000202
     11.41693      1.54654     -1.10521        -0.000829     -0.000016     -0.000486
     14.60489     -0.00480     -9.98590         0.001382     -0.000000     -0.004412
      6.33585     -1.58436     -3.64932        -0.002171      0.000357      0.001220
     11.38723      1.56916    -11.29856        -0.000070      0.000295     -0.000900
     10.19181      1.52705     -4.65895        -0.003642      0.000800      0.002878
     11.26425      3.07561     -8.21908         0.004245      0.000034      0.000202
 -----------------------------------------------------------------------------------
    total drift:                               -0.005803      0.000688     -0.013925
```

At a target of 7.00 GPa the points were:

```
point 1
DAV:  46    -0.844600679921E+03   -0.24028E-05   -0.11426E-05 23595   0.303E-02
   1 F= -.84460068E+03 E0= -.84460068E+03  d E =0.000000E+00  mag=    15.9822
  in kB      62.82174    59.95752    59.54412    -0.00000    -0.00000    -0.54881
  largest force 295.9 meV/Å
point 2
DAV:  25    -0.844728056372E+03   -0.28176E-05   -0.82493E-06 21885   0.213E-02
   1 F= -.84472806E+03 E0= -.84472806E+03  d E =0.000000E+00  mag=    15.9811
  in kB      63.71186    62.00400    61.72964    -0.00000    -0.00000     0.01053
  largest force 143.6 meV/Å
point 3
DAV:  16    -0.844711341542E+03   -0.26763E-05   -0.70496E-06 22785   0.261E-02
   1 F= -.84471134E+03 E0= -.84471134E+03  d E =0.000000E+00  mag=    15.9749
  in kB      63.74594    64.86024    65.59418    -0.00000    -0.00000    -0.10577
  largest force 65.4 meV/Å
point 4
DAV:  11    -0.844714397529E+03   -0.10870E-05   -0.10307E-05 25815   0.338E-02
   1 F= -.84471440E+03 E0= -.84471440E+03  d E =0.000000E+00  mag=    15.9776
  in kB      63.89351    63.98011    63.94841    -0.00000    -0.00000    -0.08507
  largest force 15.2 meV/Å
point 5
DAV:   8    -0.844717888763E+03    0.68839E-06   -0.91022E-06 26595   0.283E-02
   1 F= -.84471789E+03 E0= -.84471789E+03  d E =0.000000E+00  mag=    15.9775
  in kB      63.83189    63.79526    63.96529    -0.00000    -0.00000    -0.04000
  largest force 15.6 meV/Å
point 6
DAV:  44    -0.844717867414E+03   -0.31124E-05   -0.24841E-05 25680   0.311E-02
   1 F= -.84471787E+03 E0= -.84471787E+03  d E =0.000000E+00  mag=    15.9771
  in kB      63.97334    63.88396    64.02385     0.00000    -0.00000    -0.03192
  largest force 7.7 meV/Å
```

The last point's cell, positions and forces are:

```
  volume of cell :      780.07
      direct lattice vectors                 reciprocal lattice vectors
     6.995698300  4.635854200  0.104030500     0.071078377  0.107854988  0.026502979
     6.995698300 -4.635854200  0.104030500     0.071078377 -0.107854988  0.026502979
     4.459639500  0.000000000-11.960313500     0.001236476 -0.000000000 -0.083148804

 POSITION                                       TOTAL-FORCE (eV/Angst)
 -----------------------------------------------------------------------------------
     10.45717     -1.55622     -9.18170         0.001522     -0.000367      0.000650
      9.81785     -1.57182     -2.41501        -0.001140     -0.000507      0.002437
     12.21684     -1.52528     -4.28707        -0.000695     -0.000225      0.003414
     11.31090     -1.49948     -6.70405        -0.000679      0.000456      0.000292
     10.21391     -0.00479     -0.20095        -0.001478     -0.000000     -0.000879
     10.00801     -0.00479    -11.53781        -0.000386     -0.000000      0.001377
      7.86081     -1.55602     -0.73333        -0.001023     -0.000386     -0.000310
      7.54211     -0.00479     -3.09554         0.000882      0.000000     -0.001559
     12.36024     -3.14585    -10.32626        -0.000160     -0.001804     -0.003104
      7.03360      1.54359     -5.44150        -0.001572     -0.002322     -0.003031
      6.10856      1.58694     -7.88574        -0.001340     -0.000703      0.000554
     12.24112     -0.00479     -2.00101         0.000510     -0.000000      0.000750
      3.54733     -0.00479     -9.30009         0.001235      0.000000     -0.001839
      2.78422     -0.00479     -2.39778         0.000030     -0.000000      0.002371
      5.12983     -0.00479     -4.21684         0.001543     -0.000000      0.002480
      4.34582     -0.00479     -6.72913        -0.000624      0.000000     -0.001181
      3.21323      1.54739     -0.25389        -0.002184     -0.000997     -0.001323
     10.06695     -3.19214    -11.50746         0.000805     -0.002020      0.002388
      0.77313     -0.00479     -0.70206        -0.005950     -0.000000     -0.003492
      7.45263     -3.19158     -3.02599         0.000456     -0.000743     -0.000959
     12.36024      3.13627    -10.32626        -0.000160      0.001804     -0.003104
      7.03360     -1.55317     -5.44150        -0.001572      0.002322     -0.003031
      6.10856     -1.59652     -7.88574        -0.001340      0.000703      0.000554
      5.27004      1.51680     -1.88304        -0.000772     -0.000059     -0.000636
     10.45717      1.54664     -9.18170         0.001522      0.000367      0.000650
      9.81785      1.56224     -2.41501        -0.001140      0.000507      0.002437
     12.21684      1.51570     -4.28707        -0.000695      0.000225      0.003414
     11.31090      1.48990     -6.70405        -0.000679     -0.000456      0.000292
      3.21323     -1.55697     -0.25389        -0.002184      0.000997     -0.001323
     10.06695      3.18257    -11.50746         0.000805      0.002020      0.002388
      7.86081      1.54645     -0.73333        -0.001023      0.000386     -0.000310
      7.45263      3.18200     -3.02599         0.000456      0.000743     -0.000959
     12.30997     -0.00479    -10.14649         0.000272      0.000000     -0.000844
     13.99667     -0.00479     -5.23117         0.000564     -0.000000      0.002333
     13.15608     -0.00479     -7.69706         0.000785      0.000000      0.000352
      5.27004     -1.52638     -1.88304        -0.000772      0.000059     -0.000636
      8.78396     -0.00479     -7.37711         0.006903      0.000000     -0.000407
      8.68754     -3.10815     -7.22855        -0.001163      0.000139      0.000323
      8.68754      3.09857     -7.22855        -0.001163     -0.000139      0.000323
     13.35735     -0.00479     -3.54891        -0.003035      0.000000     -0.002437
      8.72945     -0.00479     -1.58459         0.004821      0.000000     -0.004087
     11.20510     -0.00479     -8.14789         0.002740      0.000000      0.001434
      4.28482     -0.00479     -1.06254         0.003571      0.000000      0.001328
     13.26962      1.50810     -6.30390        -0.000545     -0.000901     -0.000947
      8.70743     -3.10146     -1.53292        -0.000375      0.002652     -0.003643
      4.32647     -0.00479    -11.17726         0.007456      0.000000      0.001644
     13.26962     -1.51768     -6.30390        -0.000545      0.000901     -0.000947
      8.70743      3.09189     -1.53292        -0.000375     -0.002652     -0.003643
     11.32077     -1.54849     -0.99295        -0.001846      0.000977     -0.003751
      7.40224      1.53411     -9.95219         0.002052     -0.000092      0.001941
      6.47194     -0.00479     -6.59117        -0.003637     -0.000000      0.000176
     11.22807     -1.57211    -11.04687         0.001221      0.003340      0.001443
     10.11784     -1.53040     -4.65350        -0.000539      0.000291      0.000400
      7.40224     -1.54368     -9.95219         0.002052      0.000092      0.001941
      6.32836      1.56091     -3.55757         0.000160      0.000912     -0.001038
      3.06148     -0.00479     -4.61209        -0.006389     -0.000000     -0.002416
     11.03551     -3.07059     -8.01686         0.002385      0.001071      0.007237
     11.32077      1.53892     -0.99295        -0.001846     -0.000977     -0.003751
     14.37961     -0.00479     -9.55308         0.001052      0.000000      0.000221
      6.32836     -1.57049     -3.55757         0.000160     -0.000912     -0.001038
     11.22807      1.56254    -11.04687         0.001221     -0.003340      0.001443
     10.11784      1.52083     -4.65350        -0.000539     -0.000291      0.000400
     11.03551      3.06101     -8.01686         0.002385     -0.001071      0.007237
 -----------------------------------------------------------------------------------
    total drift:                                0.008450      0.000557     -0.005827
```

Together, the points are:

| pressure (GPa) | volume (Å³/atom) | energy (meV/atom) | a, b, c (Å) | space group | cell's moment (μB) | largest atom's moment (μB) | Sn–Cl (Å) | Sn–O (Å) | V–Cl (Å) | V–O (Å) |
| --- | --- | --- | --- | --- | --- | --- | --- | --- | --- | --- |
| 0.000 | 13.141 | 0.00 | 14.3157, 9.3703, 13.1880 | Cm | 15.98 | 1.40 | 2.5101 | 2.0964 | 2.5962 | 2.0233 |
| 1.500 | 12.968 | 0.81 | 14.2302, 9.3420, 13.1175 | Cm | 15.98 | 1.40 | 2.5000 | 2.0922 | 2.5651 | 2.0181 |
| 4.002 | 12.707 | 5.27 | 14.1033, 9.2978, 13.0088 | Cm | 15.97 | 1.39 | 2.4845 | 2.0861 | 2.5239 | 2.0100 |
| 7.001 | 12.382 | 15.19 | 13.9929, 9.2717, 12.7647 | Cm | 15.98 | 1.39 | 2.4654 | 2.0851 | 2.5465 | 2.0064 |

By 7.00 GPa the crystal's lengths have changed by -1.96% on average, and its mean bond lengths by -1.78% for Sn–Cl, -0.54% for Sn–O, -1.91% for V–Cl and -0.84% for V–O. The columns of bonds follow the same pairs of atoms at every pressure, those that at rest are within 1.2 times an atom's nearest distance and under 1 Å longer than the sum of the covalent radii, or else under 1.1 times that sum, counting only a cation's distances to anions.

The Birch–Murnaghan equation of third order is P = (3K/2)(x⁷ − x⁵)[1 + (3/4)(K′ − 4)(x² − 1)], with x = (V₀/V)^(1/3). With V₀ held at 13.141 Å³/atom, a fit to 4 points gives K = 117.4 ± 4.0 GPa and K′ = 0.42 ± 1.11, where the error bars are the standard errors of the fit. It returns the pressures 0.000 1.560 3.962 7.011 GPa, and misses none by more than 0.060. A single crystal under pressure has the same stress everywhere, so K should equal Reuss's bound from the elastic tensor, which is 107.5 GPa.

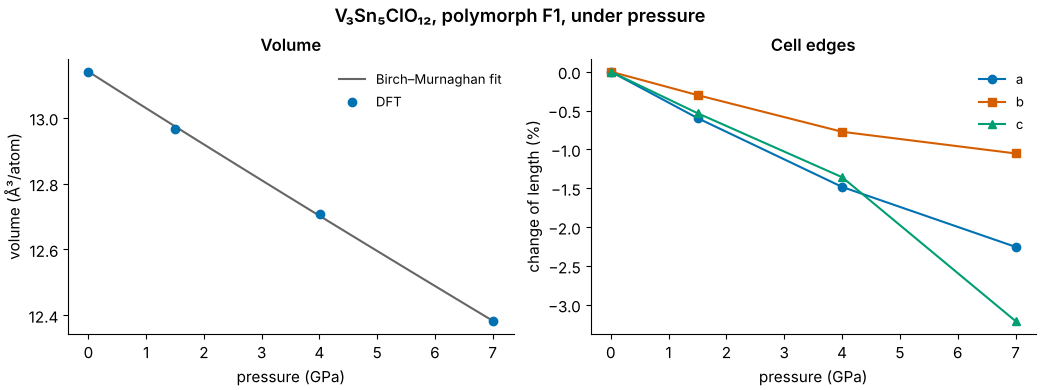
The volume of polymorph F1 against pressure (left), and the change in its cell's edges (right). That is the conventional Cm cell of these runs, whose a, b and c at rest are 14.32, 9.37 and 13.19 Å. At 7.00 GPa the volume is 5.8% smaller than at rest.

### As a strained film

The (0 0 1) planes are the lattice's most widely spaced, with the normal (0.00, 0.00, 1.00), and are the one orientation tried for a film. That plane is stretched or squeezed equally in all directions, as a substrate would hold it, with a positive misfit for a stretch, while the atoms, the thickness and the tilt of the cell's third axis relax. The cell is bulk crystal, with no surface or interface.

At a misfit of -2.0% the points were:

```
point 1
DAV:  64    -0.845196148912E+03   -0.27800E-05   -0.12210E-05 23610   0.224E-02
   1 F= -.84519615E+03 E0= -.84519615E+03  d E =0.000000E+00  mag=    15.9730
  in kB      23.16765    50.28633   -11.17704    -0.00000     0.00000    -0.64975
  largest force 96.9 meV/Å
point 2
DAV:  19    -0.845203307833E+03   -0.26674E-05   -0.12070E-05 21015   0.233E-02
   1 F= -.84520331E+03 E0= -.84520331E+03  d E =0.000000E+00  mag=    15.9702
  in kB      28.24540    54.14185    -5.55973    -0.00000     0.00000     0.16571
  largest force 38.0 meV/Å
point 3
DAV:   9    -0.845203663344E+03   -0.16727E-05   -0.23542E-05 30495   0.397E-02
   1 F= -.84520366E+03 E0= -.84520366E+03  d E =0.000000E+00  mag=    15.9706
  in kB      27.80097    53.96916    -5.55784    -0.00000     0.00000     0.15277
  largest force 16.5 meV/Å
point 4
DAV:  10    -0.845203565709E+03   -0.15875E-05   -0.88022E-06 25020   0.291E-02
   1 F= -.84520357E+03 E0= -.84520357E+03  d E =0.000000E+00  mag=    15.9703
  in kB      27.76873    53.83157    -5.85840    -0.00000     0.00000     0.07950
  largest force 16.7 meV/Å
point 5
DAV:   9    -0.845203719499E+03   -0.77943E-06   -0.17965E-05 29955   0.347E-02
   1 F= -.84520372E+03 E0= -.84520372E+03  d E =0.000000E+00  mag=    15.9705
  in kB      27.76984    53.87103    -5.81745    -0.00000     0.00000     0.17057
  largest force 16.6 meV/Å
point 6
DAV:   8    -0.845203701920E+03   -0.17192E-05   -0.23634E-05 31155   0.370E-02
   1 F= -.84520370E+03 E0= -.84520370E+03  d E =0.000000E+00  mag=    15.9703
  in kB      27.68718    53.72518    -6.06650    -0.00000     0.00000     0.13840
  largest force 22.4 meV/Å
point 7
DAV:   8    -0.845203804862E+03   -0.14553E-05   -0.47799E-06 22125   0.228E-02
   1 F= -.84520380E+03 E0= -.84520380E+03  d E =0.000000E+00  mag=    15.9704
  in kB      27.83227    53.88019    -5.75490    -0.00000     0.00000     0.14166
  largest force 9.8 meV/Å
```

The last point's cell, positions and forces are:

```
  volume of cell :      807.81
      direct lattice vectors                 reciprocal lattice vectors
     7.014680922  4.591460100  0.019710670     0.071205291  0.108897821  0.026260070
     7.014680922 -4.591460100  0.019710670     0.071205291 -0.108897821  0.026260070
     4.620125877 -0.000000000-12.527667013     0.000224065  0.000000000 -0.079740688

 POSITION                                       TOTAL-FORCE (eV/Angst)
 -----------------------------------------------------------------------------------
     10.71860     -1.53994     -9.70905        -0.000297      0.000027      0.000412
      9.76988     -1.55208     -2.57845        -0.000611      0.000357      0.000691
     12.07945     -1.48430     -4.32272        -0.001412      0.000170     -0.001692
     11.66648     -1.47255     -7.23528         0.001801     -0.000081     -0.000790
     10.22585     -0.00474     -0.39328        -0.000608      0.000000      0.000233
     10.17153     -0.00474    -12.14552         0.000242     -0.000000     -0.000588
      7.82398     -1.54364     -0.82796        -0.000785      0.000137      0.000152
      7.52184     -0.00474     -3.32868        -0.002125      0.000000      0.001662
     12.58221     -3.12144    -10.99500        -0.000207      0.000014      0.000679
      6.91731      1.57350     -5.78175         0.000557     -0.000024      0.000033
      6.37513      1.52914     -8.43498         0.001705     -0.000101      0.000316
     12.31930     -0.00474     -2.13899        -0.001118      0.000000     -0.000017
      3.77060     -0.00474     -9.75217        -0.000196      0.000000      0.000468
      2.74436     -0.00474     -2.48590        -0.001073      0.000000      0.000935
      5.06182     -0.00474     -4.39114        -0.001615     -0.000000     -0.000620
      4.58417     -0.00474     -7.15188         0.001497     -0.000000     -0.001066
      3.20849      1.53927     -0.34442        -0.000536     -0.000083      0.000118
     10.22002     -3.15209    -12.11379        -0.000189     -0.000320      0.000105
      0.72392     -0.00474     -0.72151        -0.000609      0.000000      0.000609
      7.44380     -3.15677     -3.25507        -0.001199      0.000572      0.000931
     12.58221      3.11196    -10.99500        -0.000207     -0.000014      0.000679
      6.91731     -1.58299     -5.78175         0.000557      0.000024      0.000033
      6.37513     -1.53862     -8.43498         0.001705      0.000101      0.000316
      5.27614      1.47890     -2.03778        -0.001711      0.000098     -0.000575
     10.71860      1.53046     -9.70905        -0.000297     -0.000027      0.000412
      9.76988      1.54260     -2.57845        -0.000611     -0.000357      0.000691
     12.07945      1.47482     -4.32272        -0.001412     -0.000170     -0.001692
     11.66648      1.46306     -7.23528         0.001801      0.000081     -0.000790
      3.20849     -1.54876     -0.34442        -0.000536      0.000083      0.000118
     10.22002      3.14260    -12.11379        -0.000189      0.000320      0.000105
      7.82398      1.53416     -0.82796        -0.000785     -0.000137      0.000152
      7.44380      3.14728     -3.25507        -0.001199     -0.000572      0.000931
     12.54033     -0.00474    -10.78922         0.000271      0.000000      0.000516
     13.84667     -0.00474     -5.63759         0.001530     -0.000000     -0.000033
     13.50946     -0.00474     -8.34834         0.000460      0.000000      0.000324
      5.27614     -1.48838     -2.03778        -0.001711     -0.000098     -0.000575
      9.02314     -0.00474     -7.68464         0.000472      0.000000      0.000324
      8.94793     -3.06929     -7.56645         0.000158     -0.000594     -0.000139
      8.94793      3.05980     -7.56645         0.000158      0.000594     -0.000139
     13.30601     -0.00474     -3.91918         0.009434     -0.000000      0.002838
      8.66739     -0.00474     -1.71944         0.004203     -0.000000     -0.000580
     11.51283     -0.00474     -8.67452        -0.009090      0.000000      0.002483
      4.29918     -0.00474     -1.15871         0.002502     -0.000000     -0.001721
     13.57491      1.50460     -6.99597        -0.007920      0.003325      0.001516
      8.65384     -3.06623     -1.68238         0.004366      0.001276     -0.002166
      4.48981     -0.00474    -11.72446         0.004552     -0.000000     -0.002212
     13.57491     -1.51409     -6.99597        -0.007920     -0.003325      0.001516
      8.65384      3.05674     -1.68238         0.004366     -0.001276     -0.002166
     11.37251     -1.53828     -1.19476         0.000207     -0.000025     -0.000888
      7.59132      1.51192    -10.55747         0.000378      0.000215      0.000160
      6.68902     -0.00474     -7.04345        -0.000567     -0.000000     -0.000855
     11.40596     -1.56092    -11.64097         0.000015      0.000156      0.000080
     10.06186     -1.52173     -4.72318         0.000499      0.000218      0.000307
      7.59132     -1.52141    -10.55747         0.000378     -0.000215      0.000160
      6.27353      1.55626     -3.80940         0.000351      0.000059      0.000451
      2.99597     -0.00474     -4.65204        -0.000980     -0.000000     -0.000859
     11.27866     -3.04659     -8.50459         0.001154      0.000238     -0.000560
     11.37251      1.52880     -1.19476         0.000207      0.000025     -0.000888
     14.62390     -0.00474    -10.28644         0.000170     -0.000000     -0.000121
      6.27353     -1.56575     -3.80940         0.000351     -0.000059      0.000451
     11.40596      1.55143    -11.64097         0.000015     -0.000156      0.000080
     10.06186      1.51225     -4.72318         0.000499     -0.000218      0.000307
     11.27866      3.03710     -8.50459         0.001154     -0.000238     -0.000560
 -----------------------------------------------------------------------------------
    total drift:                               -0.001279      0.000286      0.019093
```

At a misfit of +2.0% the points were:

```
point 1
DAV:  37    -0.845229844051E+03   -0.16896E-05   -0.94956E-06 24225   0.207E-02
   1 F= -.84522984E+03 E0= -.84522984E+03  d E =0.000000E+00  mag=    15.9947
  in kB     -30.24240   -54.97453    -0.22644     0.00000     0.00000     0.79994
  largest force 82.8 meV/Å
point 2
DAV:  20    -0.845238894701E+03   -0.22698E-05   -0.73148E-06 22200   0.188E-02
   1 F= -.84523889E+03 E0= -.84523889E+03  d E =0.000000E+00  mag=    15.9973
  in kB     -35.54823   -59.04894    -6.13315     0.00000     0.00000    -0.13949
  largest force 60.8 meV/Å
point 3
DAV:  21    -0.845241400072E+03   -0.17474E-05   -0.59955E-06 21045   0.180E-02
   1 F= -.84524140E+03 E0= -.84524140E+03  d E =0.000000E+00  mag=    15.9973
  in kB     -34.81564   -58.20847    -5.90292     0.00000     0.00000    -0.21252
  largest force 13.5 meV/Å
point 4
DAV:  13    -0.845241662245E+03   -0.26915E-05   -0.96007E-06 23580   0.226E-02
   1 F= -.84524166E+03 E0= -.84524166E+03  d E =0.000000E+00  mag=    15.9971
  in kB     -34.40715   -58.08646    -5.42042     0.00000     0.00000    -0.11685
  largest force 10.6 meV/Å
point 5
DAV:  38    -0.845241662426E+03   -0.23010E-05   -0.16235E-05 26895   0.267E-02
   1 F= -.84524166E+03 E0= -.84524166E+03  d E =0.000000E+00  mag=    15.9970
  in kB     -34.37891   -58.03942    -5.33858    -0.00000    -0.00000    -0.16051
  largest force 7.4 meV/Å
```

The last point's cell, positions and forces are:

```
  volume of cell :      848.11
      direct lattice vectors                 reciprocal lattice vectors
     7.300926800  4.778866700  0.035199500     0.068354611  0.104627317  0.026931832
     7.300926800 -4.778866700  0.035199500     0.068354611 -0.104627317  0.026931832
     4.779627000 -0.000000000-12.130981000     0.000396678  0.000000000 -0.082277272

 POSITION                                       TOTAL-FORCE (eV/Angst)
 -----------------------------------------------------------------------------------
     11.17968     -1.60493     -9.37644        -0.000417     -0.000220     -0.000005
     10.20426     -1.60944     -2.49797        -0.000443      0.001163      0.001488
     12.67824     -1.56444     -4.13264        -0.000315      0.001506     -0.002193
     12.10146     -1.54361     -6.95643        -0.000688     -0.000660      0.000637
     10.67290     -0.00494     -0.35302        -0.001939     -0.000000      0.000679
     10.60682     -0.00494    -11.78748         0.000473     -0.000000     -0.001712
      8.23029     -1.59752     -0.80936         0.000081      0.001191      0.000440
      7.80427     -0.00494     -3.15449        -0.000304      0.000000      0.002177
     12.98534     -3.24235    -10.66549         0.000651      0.000034     -0.000258
      7.15492      1.62881     -5.57817        -0.001512     -0.001493      0.001376
      6.50391      1.58448     -8.11715         0.000598      0.000241      0.000403
     12.76871     -0.00494     -2.03137         0.002277      0.000000      0.001981
      3.95546     -0.00494     -9.44092        -0.002892     -0.000000      0.001016
      2.87172     -0.00494     -2.41128        -0.000427      0.000000      0.001437
      5.37321     -0.00494     -4.18152         0.000188      0.000000      0.000308
      4.72029     -0.00494     -6.88085        -0.000959      0.000000      0.001906
      3.35940      1.61072     -0.33635        -0.001238     -0.000824      0.000223
     10.66532     -3.28519    -11.76865        -0.001450      0.000818      0.001193
      0.82057     -0.00494     -0.72904        -0.002372     -0.000000     -0.002646
      7.71937     -3.28588     -3.08518         0.001303      0.000795     -0.000185
     12.98534      3.23248    -10.66549         0.000651     -0.000034     -0.000258
      7.15492     -1.63868     -5.57817        -0.001512      0.001493      0.001376
      6.50391     -1.59435     -8.11715         0.000598     -0.000241      0.000403
      5.45996      1.55659     -1.90682        -0.000170     -0.001019     -0.000972
     11.17968      1.59506     -9.37644        -0.000417      0.000220     -0.000005
     10.20426      1.59956     -2.49797        -0.000443     -0.001163      0.001488
     12.67824      1.55457     -4.13264        -0.000315     -0.001506     -0.002193
     12.10146      1.53374     -6.95643        -0.000688      0.000660      0.000637
      3.35940     -1.62059     -0.33635        -0.001238      0.000824      0.000223
     10.66532      3.27532    -11.76865        -0.001450     -0.000818      0.001193
      8.23029      1.58765     -0.80936         0.000081     -0.001191      0.000440
      7.71937      3.27600     -3.08518         0.001303     -0.000795     -0.000185
     12.93648     -0.00494    -10.43779        -0.000564     -0.000000     -0.000309
     14.36704     -0.00494     -5.41943         0.007337      0.000000      0.000994
     13.94522     -0.00494     -8.00628        -0.004732     -0.000000     -0.002600
      5.45996     -1.56646     -1.90682        -0.000170      0.001019     -0.000972
      9.22332     -0.00494     -7.46559         0.000540     -0.000000     -0.000818
      9.24701     -3.19829     -7.38575        -0.001201      0.000224      0.000384
      9.24701      3.18842     -7.38575        -0.001201     -0.000224      0.000384
     13.87665     -0.00494     -3.68386        -0.003993     -0.000000     -0.001949
      9.08897     -0.00494     -1.66836         0.002109      0.000000     -0.000092
     11.95242     -0.00494     -8.39775        -0.000284     -0.000000     -0.000239
      4.45996     -0.00494     -1.10550         0.000221     -0.000000     -0.001531
     14.03883      1.56934     -6.70079         0.003773     -0.004494      0.002252
      9.06767     -3.18821     -1.63046         0.000933      0.001350     -0.000698
      4.63330     -0.00494    -11.40272         0.001798      0.000000      0.001650
     14.03883     -1.57921     -6.70079         0.003773      0.004494      0.002252
      9.06767      3.17833     -1.63046         0.000933     -0.001350     -0.000698
     11.81345     -1.59414     -1.12892        -0.000859      0.001148     -0.001465
      7.70512      1.57136    -10.20368         0.001974      0.001079      0.002102
      6.86776     -0.00494     -6.77326        -0.000077      0.000000      0.000830
     11.81863     -1.62487    -11.32246         0.000268      0.000377     -0.000173
     10.67957     -1.57590     -4.64739        -0.001722     -0.001501     -0.001601
      7.70512     -1.58123    -10.20368         0.001974     -0.001079      0.002102
      6.57664      1.61769     -3.60218         0.000328      0.000472     -0.002166
      3.32812     -0.00494     -4.58402        -0.001051     -0.000000     -0.003959
     11.68740     -3.17587     -8.20792         0.002239      0.000614      0.000152
     11.81345      1.58426     -1.12892        -0.000859     -0.001148     -0.001465
     15.03385     -0.00494     -9.96384         0.000386      0.000000      0.001006
      6.57664     -1.62757     -3.60218         0.000328     -0.000472     -0.002166
     11.81863      1.61500    -11.32246         0.000268     -0.000377     -0.000173
     10.67957      1.56603     -4.64739        -0.001722      0.001501     -0.001601
     11.68740      3.16600     -8.20792         0.002239     -0.000614      0.000152
 -----------------------------------------------------------------------------------
    total drift:                                0.025121      0.000844     -0.005060
```

The stress that the unstrained cell keeps does work on any strain, which would favour one sign. So the strain energy is the energy less V₀ σ₀:ε, where ε is the whole strain of the relaxed cell. Together, the points are:

| misfit (%) | energy (meV/atom) | strain energy (meV/atom) | from the elastic tensor (meV/atom) | mean tension in the plane (GPa) | strain along the normal (%) | space group | cell's moment (μB) | largest atom's moment (μB) |
| --- | --- | --- | --- | --- | --- | --- | --- | --- |
| -2.0 | 7.47 | 7.48 | 6.90 | -4.673 | 1.60 | Cm | 15.97 | 1.40 |
| 0.0 | 0.00 | 0.00 | 0.00 | 0.000 | 0.00 | Cm | 15.98 | 1.40 |
| 2.0 | 6.87 | 6.87 | 6.90 | 4.062 | -1.53 | Cm | 16.00 | 1.41 |

The elastic tensor gives this plane a biaxial modulus M of 210.3 GPa, an energy of M e² per volume, and a strain along the normal of -0.89 e. The strain energies depart from that as the response stops being linear.

### How far to trust it

The error bars are those of the fits, and leave out the functional's error and the effect of temperature. These runs follow this polymorph alone, in its own cell and symmetry, so they would miss most transitions.
